# Thermoelectric transport: MnVFeCl8, polymorph F3

The bands are VASP's, in r²SCAN, with a Hubbard U where the polymorph has one.

The nominal charges in MnVFeCl8 are Mn +2, V +4, Fe +2 and Cl -1.

## Thermoelectric transport in MnVFeCl8 (F3)

The values are means over the orderings F3-1 (36%) and F3-11 (64%), by the shares that they stand for at 300 K. Each is treated as a perfect crystal, so the scattering by disorder among them is left out. The bands, and any rates of scattering, are those of the calculation of the carriers.

## Ordering F3-1

### From the bands alone

The Seebeck coefficient S is the mean entropy that a carrier takes with it, over its charge. It depends on how the time between collisions changes with energy, and not on its size, so with few carriers, all of one kind, the bands nearly settle it. Rigid bands are filled to each doping. Two simple models show how much it hangs on the scattering: one time for all carriers, and a rate in proportion to the density of states, as sound waves give. σ/τ is the conductivity for each second of that one time. A mean S is tr(σS)/tr σ, in which each direction counts by its conductivity, so off-diagonal terms can put it outside the three entries shown. The second model's rate can turn the sign of S, which is that model's doing and no prediction. Where heat excites about as many carriers as the doping gives, electrons and holes cancel in S, which then hangs on the gap and on the ratio of their times.

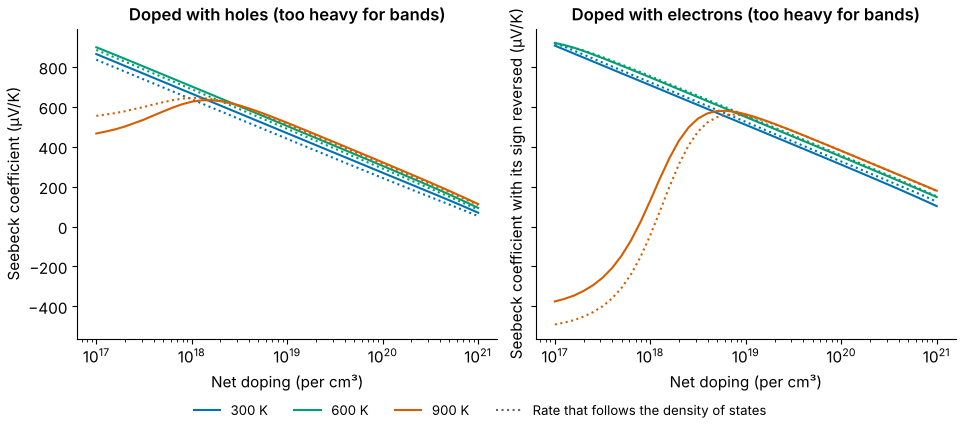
The Seebeck coefficient of ordering F3-1 of MnVFeCl8 (F3) from its bands alone, for grains side by side. Solid lines give every carrier the same time between collisions, and dotted ones a rate of scattering in proportion to the density of states. Where the carriers are too heavy for bands, the values are only formal.

With holes, which are too heavy for band transport, so that these are formal values, BoltzTraP2's sums give the following, with S in μV/K:

| T (K) | Net doping per cm³ | Fermi level into the band (eV) | S xx | S yy | S zz | Mean S | Mean S in the second model | σ/τ (S/(m s)) |
| --- | --- | --- | --- | --- | --- | --- | --- | --- |
| 300 | 10¹⁷ | −0.209 | +858 | +865 | +847 | +864 | +836 | 4.01×10¹⁴ |
| 300 | 3×10¹⁷ | −0.180 | +764 | +770 | +752 | +770 | +741 | 1.20×10¹⁵ |
| 300 | 10¹⁸ | −0.149 | +660 | +666 | +649 | +666 | +637 | 4.01×10¹⁵ |
| 300 | 3×10¹⁸ | −0.121 | +565 | +572 | +554 | +571 | +543 | 1.20×10¹⁶ |
| 300 | 10¹⁹ | −0.089 | +462 | +468 | +451 | +467 | +439 | 4.00×10¹⁶ |
| 300 | 3×10¹⁹ | −0.060 | +367 | +373 | +357 | +373 | +345 | 1.19×10¹⁷ |
| 300 | 10²⁰ | −0.027 | +264 | +269 | +257 | +269 | +243 | 3.90×10¹⁷ |
| 300 | 3×10²⁰ | +0.008 | +170 | +174 | +173 | +175 | +152 | 1.11×10¹⁸ |
| 300 | 10²¹ | +0.061 | +60 | +67 | +100 | +69 | +52 | 3.00×10¹⁸ |
| 600 | 10¹⁷ | −0.464 | +888 | +898 | +919 | +898 | +885 | 2.65×10¹⁴ |
| 600 | 3×10¹⁷ | −0.408 | +799 | +804 | +829 | +805 | +791 | 7.93×10¹⁴ |
| 600 | 10¹⁸ | −0.346 | +696 | +700 | +726 | +702 | +688 | 2.64×10¹⁵ |
| 600 | 3×10¹⁸ | −0.289 | +601 | +606 | +631 | +607 | +593 | 7.92×10¹⁵ |
| 600 | 10¹⁹ | −0.226 | +497 | +502 | +528 | +503 | +489 | 2.63×10¹⁶ |
| 600 | 3×10¹⁹ | −0.169 | +402 | +407 | +433 | +409 | +394 | 7.86×10¹⁶ |
| 600 | 10²⁰ | −0.105 | +298 | +302 | +330 | +304 | +290 | 2.57×10¹⁷ |
| 600 | 3×10²⁰ | −0.043 | +200 | +205 | +237 | +207 | +194 | 7.31×10¹⁷ |
| 600 | 10²¹ | +0.038 | +86 | +90 | +137 | +93 | +84 | 1.97×10¹⁸ |
| 900 | 10¹⁷ | −0.601 | +65 | +729 | +191 | +466 | +555 | 1.27×10¹⁵ |
| 900 | 3×10¹⁷ | −0.586 | +191 | +724 | +314 | +532 | +597 | 1.45×10¹⁵ |
| 900 | 10¹⁸ | −0.542 | +467 | +692 | +558 | +625 | +645 | 2.33×10¹⁵ |
| 900 | 3×10¹⁸ | −0.470 | +578 | +618 | +638 | +610 | +606 | 5.65×10¹⁵ |
| 900 | 10¹⁹ | −0.378 | +513 | +518 | +567 | +520 | +512 | 1.82×10¹⁶ |
| 900 | 3×10¹⁹ | −0.293 | +422 | +423 | +475 | +426 | +418 | 5.42×10¹⁶ |
| 900 | 10²⁰ | −0.197 | +318 | +319 | +372 | +322 | +314 | 1.77×10¹⁷ |
| 900 | 3×10²⁰ | −0.107 | +221 | +221 | +279 | +225 | +217 | 5.05×10¹⁷ |
| 900 | 10²¹ | +0.004 | +110 | +108 | +179 | +112 | +107 | 1.38×10¹⁸ |

With four different tenths of the k-points left out of the fit, the mean S at 300 K and 10¹⁹ holes per cm³ is +467.6, +467.5, +467.6 and +467.7.

With electrons, which are too heavy for band transport, so that these are formal values, BoltzTraP2's sums give the following, with S in μV/K:

| T (K) | Net doping per cm³ | Fermi level into the band (eV) | S xx | S yy | S zz | Mean S | Mean S in the second model | σ/τ (S/(m s)) |
| --- | --- | --- | --- | --- | --- | --- | --- | --- |
| 300 | 10¹⁷ | −0.237 | −906 | −914 | −906 | −906 | −921 | 1.22×10¹⁴ |
| 300 | 3×10¹⁷ | −0.208 | −811 | −819 | −811 | −812 | −826 | 3.65×10¹⁴ |
| 300 | 10¹⁸ | −0.177 | −707 | −715 | −707 | −708 | −723 | 1.22×10¹⁵ |
| 300 | 3×10¹⁸ | −0.149 | −613 | −621 | −613 | −613 | −628 | 3.65×10¹⁵ |
| 300 | 10¹⁹ | −0.117 | −509 | −517 | −509 | −509 | −524 | 1.21×10¹⁶ |
| 300 | 3×10¹⁹ | −0.089 | −414 | −422 | −414 | −415 | −430 | 3.62×10¹⁶ |
| 300 | 10²⁰ | −0.057 | −310 | −318 | −311 | −310 | −326 | 1.19×10¹⁷ |
| 300 | 3×10²⁰ | −0.026 | −213 | −222 | −217 | −213 | −232 | 3.38×10¹⁷ |
| 300 | 10²¹ | +0.015 | −101 | −117 | −116 | −102 | −124 | 9.25×10¹⁷ |
| 600 | 10¹⁷ | −0.509 | −934 | −702 | −955 | −920 | −910 | 7.27×10¹³ |
| 600 | 3×10¹⁷ | −0.452 | −847 | −846 | −869 | −848 | −853 | 2.16×10¹⁴ |
| 600 | 10¹⁸ | −0.390 | −744 | −773 | −766 | −747 | −754 | 7.17×10¹⁴ |
| 600 | 3×10¹⁸ | −0.333 | −650 | −681 | −672 | −653 | −659 | 2.15×10¹⁵ |
| 600 | 10¹⁹ | −0.271 | −546 | −578 | −568 | −549 | −556 | 7.16×10¹⁵ |
| 600 | 3×10¹⁹ | −0.213 | −451 | −483 | −473 | −454 | −461 | 2.14×10¹⁶ |
| 600 | 10²⁰ | −0.150 | −347 | −379 | −370 | −350 | −357 | 7.04×10¹⁶ |
| 600 | 3×10²⁰ | −0.091 | −251 | −285 | −275 | −254 | −260 | 2.03×10¹⁷ |
| 600 | 10²¹ | −0.018 | −143 | −184 | −173 | −148 | −151 | 5.91×10¹⁷ |
| 900 | 10¹⁷ | −0.658 | −74 | +729 | +49 | +375 | +491 | 1.14×10¹⁵ |
| 900 | 3×10¹⁷ | −0.644 | −204 | +721 | −92 | +266 | +408 | 1.05×10¹⁵ |
| 900 | 10¹⁸ | −0.599 | −498 | +626 | −442 | −131 | +43 | 1.02×10¹⁵ |
| 900 | 3×10¹⁸ | −0.527 | −628 | +105 | −633 | −533 | −462 | 1.73×10¹⁵ |
| 900 | 10¹⁹ | −0.436 | −569 | −474 | −589 | −563 | −555 | 5.15×10¹⁵ |
| 900 | 3×10¹⁹ | −0.350 | −478 | −505 | −500 | −481 | −481 | 1.52×10¹⁶ |
| 900 | 10²⁰ | −0.256 | −375 | −417 | −396 | −379 | −379 | 5.02×10¹⁶ |
| 900 | 3×10²⁰ | −0.168 | −279 | −324 | −302 | −284 | −284 | 1.46×10¹⁷ |
| 900 | 10²¹ | −0.064 | −174 | −222 | −197 | −180 | −177 | 4.40×10¹⁷ |

With four different tenths of the k-points left out of the fit, the mean S at 300 K and 10¹⁹ electrons per cm³ is −509.0, −509.6, −509.3 and −509.5.

## Ordering F3-11

### From the bands alone

The Seebeck coefficient S is the mean entropy that a carrier takes with it, over its charge. It depends on how the time between collisions changes with energy, and not on its size, so with few carriers, all of one kind, the bands nearly settle it. Rigid bands are filled to each doping. Two simple models show how much it hangs on the scattering: one time for all carriers, and a rate in proportion to the density of states, as sound waves give. σ/τ is the conductivity for each second of that one time. A mean S is tr(σS)/tr σ, in which each direction counts by its conductivity, so off-diagonal terms can put it outside the three entries shown. The second model's rate can turn the sign of S, which is that model's doing and no prediction. Where heat excites about as many carriers as the doping gives, electrons and holes cancel in S, which then hangs on the gap and on the ratio of their times.

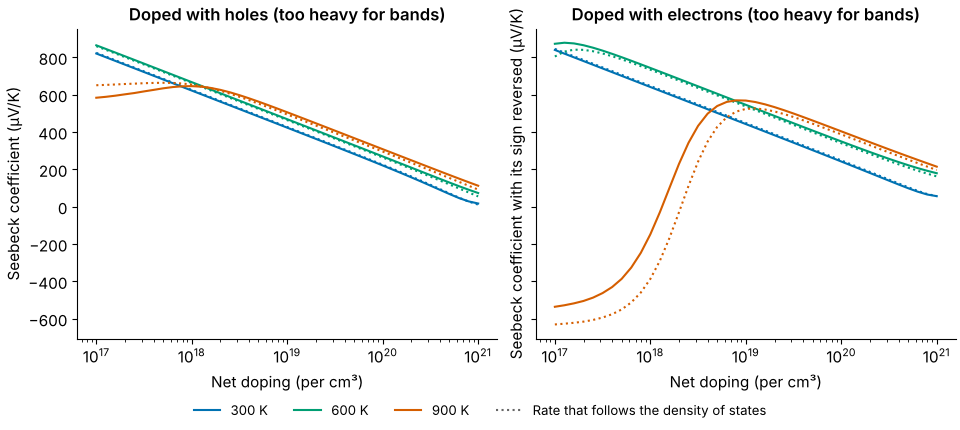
The Seebeck coefficient of ordering F3-11 of MnVFeCl8 (F3) from its bands alone, for grains side by side. Solid lines give every carrier the same time between collisions, and dotted ones a rate of scattering in proportion to the density of states. Where the carriers are too heavy for bands, the values are only formal.

With holes, which are too heavy for band transport, so that these are formal values, BoltzTraP2's sums give the following, with S in μV/K:

| T (K) | Net doping per cm³ | Fermi level into the band (eV) | S xx | S yy | S zz | Mean S | Mean S in the second model | σ/τ (S/(m s)) |
| --- | --- | --- | --- | --- | --- | --- | --- | --- |
| 300 | 10¹⁷ | −0.213 | +860 | +817 | +811 | +821 | +824 | 1.87×10¹⁴ |
| 300 | 3×10¹⁷ | −0.184 | +765 | +723 | +716 | +726 | +729 | 5.60×10¹⁴ |
| 300 | 10¹⁸ | −0.153 | +662 | +619 | +612 | +622 | +626 | 1.86×10¹⁵ |
| 300 | 3×10¹⁸ | −0.125 | +567 | +524 | +518 | +527 | +531 | 5.59×10¹⁵ |
| 300 | 10¹⁹ | −0.093 | +464 | +420 | +414 | +423 | +427 | 1.85×10¹⁶ |
| 300 | 3×10¹⁹ | −0.064 | +371 | +324 | +319 | +328 | +332 | 5.50×10¹⁶ |
| 300 | 10²⁰ | −0.031 | +272 | +217 | +215 | +221 | +225 | 1.75×10¹⁷ |
| 300 | 3×10²⁰ | +0.005 | +195 | +111 | +123 | +118 | +123 | 4.54×10¹⁷ |
| 300 | 10²¹ | +0.069 | +105 | −16 | +104 | +17 | +11 | 7.67×10¹⁷ |
| 600 | 10¹⁷ | −0.463 | +927 | +850 | +916 | +865 | +860 | 1.01×10¹⁴ |
| 600 | 3×10¹⁷ | −0.407 | +837 | +756 | +823 | +771 | +766 | 3.02×10¹⁴ |
| 600 | 10¹⁸ | −0.344 | +733 | +652 | +719 | +667 | +662 | 1.01×10¹⁵ |
| 600 | 3×10¹⁸ | −0.287 | +639 | +557 | +625 | +573 | +568 | 3.02×10¹⁵ |
| 600 | 10¹⁹ | −0.225 | +535 | +454 | +521 | +469 | +464 | 1.00×10¹⁶ |
| 600 | 3×10¹⁹ | −0.168 | +441 | +358 | +427 | +374 | +369 | 2.97×10¹⁶ |
| 600 | 10²⁰ | −0.103 | +337 | +253 | +326 | +269 | +264 | 9.55×10¹⁶ |
| 600 | 3×10²⁰ | −0.040 | +243 | +154 | +240 | +174 | +166 | 2.57×10¹⁷ |
| 600 | 10²¹ | +0.045 | +135 | +41 | +163 | +73 | +55 | 5.83×10¹⁷ |
| 900 | 10¹⁷ | −0.597 | +291 | +674 | +706 | +584 | +651 | 4.08×10¹⁴ |
| 900 | 3×10¹⁷ | −0.582 | +395 | +674 | +724 | +616 | +661 | 4.75×10¹⁴ |
| 900 | 10¹⁸ | −0.539 | +587 | +652 | +729 | +646 | +654 | 7.88×10¹⁴ |
| 900 | 3×10¹⁸ | −0.468 | +634 | +584 | +673 | +601 | +592 | 1.93×10¹⁵ |
| 900 | 10¹⁹ | −0.376 | +556 | +485 | +576 | +506 | +494 | 6.23×10¹⁵ |
| 900 | 3×10¹⁹ | −0.291 | +464 | +390 | +482 | +412 | +400 | 1.85×10¹⁶ |
| 900 | 10²⁰ | −0.196 | +360 | +286 | +380 | +308 | +295 | 5.99×10¹⁶ |
| 900 | 3×10²⁰ | −0.105 | +265 | +189 | +288 | +214 | +199 | 1.66×10¹⁷ |
| 900 | 10²¹ | +0.006 | +158 | +81 | +192 | +112 | +92 | 4.25×10¹⁷ |

With four different tenths of the k-points left out of the fit, the mean S at 300 K and 10¹⁹ holes per cm³ is +422.9, +421.7, +422.8 and +423.3.

With electrons, which are too heavy for band transport, so that these are formal values, BoltzTraP2's sums give the following, with S in μV/K:

| T (K) | Net doping per cm³ | Fermi level into the band (eV) | S xx | S yy | S zz | Mean S | Mean S in the second model | σ/τ (S/(m s)) |
| --- | --- | --- | --- | --- | --- | --- | --- | --- |
| 300 | 10¹⁷ | −0.229 | −837 | −851 | −840 | −840 | −845 | 2.03×10¹³ |
| 300 | 3×10¹⁷ | −0.200 | −742 | −757 | −745 | −745 | −751 | 6.09×10¹³ |
| 300 | 10¹⁸ | −0.169 | −639 | −653 | −641 | −641 | −647 | 2.03×10¹⁴ |
| 300 | 3×10¹⁸ | −0.141 | −544 | −558 | −547 | −547 | −552 | 6.07×10¹⁴ |
| 300 | 10¹⁹ | −0.109 | −440 | −455 | −443 | −443 | −448 | 2.02×10¹⁵ |
| 300 | 3×10¹⁹ | −0.080 | −345 | −360 | −348 | −348 | −353 | 5.96×10¹⁵ |
| 300 | 10²⁰ | −0.048 | −239 | −256 | −243 | −242 | −248 | 1.89×10¹⁶ |
| 300 | 3×10²⁰ | −0.015 | −139 | −162 | −145 | −144 | −150 | 4.87×10¹⁶ |
| 300 | 10²¹ | +0.034 | −57 | −69 | −31 | −57 | −57 | 9.18×10¹⁶ |
| 600 | 10¹⁷ | −0.492 | −926 | −686 | −831 | −873 | −805 | 1.16×10¹³ |
| 600 | 3×10¹⁷ | −0.435 | −847 | −834 | −790 | −840 | −824 | 3.37×10¹³ |
| 600 | 10¹⁸ | −0.373 | −745 | −762 | −693 | −743 | −734 | 1.12×10¹⁴ |
| 600 | 3×10¹⁸ | −0.316 | −650 | −670 | −599 | −649 | −641 | 3.36×10¹⁴ |
| 600 | 10¹⁹ | −0.254 | −547 | −567 | −495 | −546 | −537 | 1.12×10¹⁵ |
| 600 | 3×10¹⁹ | −0.197 | −453 | −473 | −400 | −452 | −443 | 3.33×10¹⁵ |
| 600 | 10²⁰ | −0.133 | −351 | −371 | −296 | −350 | −340 | 1.09×10¹⁶ |
| 600 | 3×10²⁰ | −0.072 | −262 | −282 | −201 | −261 | −249 | 3.08×10¹⁶ |
| 600 | 10²¹ | +0.004 | −182 | −202 | −97 | −179 | −163 | 8.82×10¹⁶ |
| 900 | 10¹⁷ | −0.638 | +169 | +666 | +676 | +536 | +630 | 3.55×10¹⁴ |
| 900 | 3×10¹⁷ | −0.624 | +35 | +650 | +630 | +468 | +597 | 3.14×10¹⁴ |
| 900 | 10¹⁸ | −0.580 | −339 | +521 | +373 | +148 | +387 | 2.51×10¹⁴ |
| 900 | 3×10¹⁸ | −0.509 | −605 | −36 | −239 | −416 | −214 | 3.25×10¹⁴ |
| 900 | 10¹⁹ | −0.418 | −587 | −525 | −490 | −569 | −524 | 8.82×10¹⁴ |
| 900 | 3×10¹⁹ | −0.332 | −501 | −527 | −440 | −503 | −484 | 2.59×10¹⁵ |
| 900 | 10²⁰ | −0.238 | −399 | −436 | −341 | −404 | −388 | 8.52×10¹⁵ |
| 900 | 3×10²⁰ | −0.149 | −307 | −345 | −248 | −312 | −295 | 2.50×10¹⁶ |
| 900 | 10²¹ | −0.045 | −208 | −250 | −148 | −215 | −197 | 7.77×10¹⁶ |

With four different tenths of the k-points left out of the fit, the mean S at 300 K and 10¹⁹ electrons per cm³ is −442.9, −442.4, −442.6 and −442.5.

### Limits

The error bar on a Seebeck coefficient from the bands alone is its largest change when a tenth of the k-points is left out of the fit. That covers the sampling alone, and not the functional or the model. U − J is 1.5 eV on V d, as fixed by matching half of HSE06's gap in this compound; 1.7 eV on Mn d, as fixed by matching HSE06's moment in this compound; 2.5 eV on Fe d, as fixed by matching HSE06's moment in this compound. For F3-1: The moments were started opposed, as in the lowest of the calculated orders that fit this cell, and the cell ended with 4.0 μB. That state is kept at every temperature. That parts the two spins' edges by 1035 meV for holes and over 1.2 eV for electrons. For F3-11: The moments were started parallel, which needn't be the lowest order, and the cell ended with 48.0 μB. That state is kept at every temperature. That parts the two spins' edges by 1002 meV for holes and 146 meV for electrons. So these orderings differ in spin order too, which may cause some of the differences between their values. Once heat disorders the moments both spins would count alike, which can double a band's effective density of states and add up to (k/e) ln 2 to the size of its Seebeck coefficient. Any open shell's filling is the one in which the run settled, and wasn't compared with others. No power factor is given. Moments that heat has disordered would scatter the carriers and change their bands, which this calculation leaves out. The holes are so heavy that they may hop, and the Seebeck coefficient of a band then doesn't apply. The electrons are so heavy that they may hop, and the Seebeck coefficient of a band then doesn't apply. The bands are taken as rigid, and as they are at 0 K. Whether the crystal can be doped so far, or survives these temperatures, isn't decided here.
